# Molecular dynamics: survival, melting and thermal motion: NaCuAgAuO2, polymorph F1 (part 1 of 2)

The nominal charges in NaCuAgAuO2 are Na +1, Cu +1, Ag +1, Au +1 and O -2.

Classical molecular dynamics in a learned interatomic potential, by velocity Verlet with stochastic rescaling of the velocities and of the cell, which sample the constant-temperature, constant-pressure ensemble. It asks whether the structure survives heat, where it melts, and how its atoms move. The nuclei are classical, which overstates the heat capacity and the expansion of light or stiffly bound atoms near room temperature, and understates their motion. The potential has no explicit electrons or spins. The runs last tens of picoseconds in small boxes, so surviving them shows that nothing happens quickly, and says nothing of slow decomposition.

Polymorph F1 has several orderings. Only F1-1 was run, and it stands for orderings that have 85% of the weight at 300 K. No run is long enough for the orderings to come to equilibrium, so each keeps the one that it began with unless atoms are seen to move.

## The box

Relaxed again in the learned potential, the cell has 24 atoms, with a = 2.817, b = 5.996 and c = 18.798 Å, α = 90.9°, β = 90.0° and γ = 90.0°. Its volume is 13.227 Å³ per atom, 0.1% less than in r²SCAN+rVV10. This is the smallest cell with its shortest edges, and all directions below refer to it.

| Atom | Element | x | y | z |
| --- | --- | --- | --- | --- |
| 1 | O | 0.2500 | 0.1848 | 0.7719 |
| 2 | O | 0.7500 | 0.9345 | 0.9198 |
| 3 | O | 0.2500 | 0.0655 | 0.0802 |
| 4 | O | 0.7500 | 0.8152 | 0.2281 |
| 5 | O | 0.2500 | 0.6101 | 0.7831 |
| 6 | O | 0.7500 | 0.3303 | 0.9432 |
| 7 | O | 0.2500 | 0.6697 | 0.0568 |
| 8 | O | 0.7500 | 0.3899 | 0.2169 |
| 9 | Na | 0.2500 | 0.0970 | 0.2020 |
| 10 | Na | 0.7500 | 0.9030 | 0.7980 |
| 11 | Na | 0.2500 | 0.6289 | 0.9280 |
| 12 | Na | 0.7500 | 0.3711 | 0.0720 |
| 13 | Cu | 0.7500 | 0.3969 | 0.7788 |
| 14 | Cu | 0.2500 | 0.1327 | 0.9316 |
| 15 | Cu | 0.2500 | 0.6031 | 0.2212 |
| 16 | Cu | 0.7500 | 0.8673 | 0.0684 |
| 17 | Ag | 0.7500 | 0.8738 | 0.3442 |
| 18 | Ag | 0.2500 | 0.1262 | 0.6558 |
| 19 | Ag | 0.7500 | 0.3626 | 0.3392 |
| 20 | Ag | 0.2500 | 0.6374 | 0.6608 |
| 21 | Au | 0.2500 | 0.1264 | 0.4470 |
| 22 | Au | 0.7500 | 0.8736 | 0.5530 |
| 23 | Au | 0.2500 | 0.6187 | 0.4458 |
| 24 | Au | 0.7500 | 0.3813 | 0.5542 |

It was repeated 5×3×1 times, which gives 360 atoms and a box 14.1 Å wide at its narrowest. The time step was 2 fs, set by the lightest atom.

## Heating until it flows

Three independent runs began at 100 K and were heated at 20 K/ps at zero pressure, with the cell free to change size and shape. The first run's table has every element. Each row is a mean over 2 ps. An element's order is the projection of its 20 strongest Bragg amplitudes on those of the crystal at rest, Re Σ F(hkl) F₀(hkl)* / Σ |F₀(hkl)|². Vibration lowers it gently, and melting takes it to 0. Its move is the mean squared shift, in Å², of its atoms' mean positions since two rows before. The order counts as lost from where its mean over the atoms stays under 0.25, which sliding layers or turning groups can bring about too. The box flows from where every element's move stays over 1.5 Å².

| T (K) | Enthalpy (meV/atom) | V (Å³/atom) | O order | Na order | Cu order | Ag order | Au order | Mean order | O move | Na move | Cu move | Ag move | Au move |
| --- | --- | --- | --- | --- | --- | --- | --- | --- | --- | --- | --- | --- | --- |
| 120 | 0.0 | 13.347 | 0.99 | 0.99 | 0.99 | 0.99 | 0.99 | 0.99 | 0.00 | 0.00 | 0.00 | 0.00 | 0.00 |
| 160 | 10.1 | 13.430 | 0.98 | 0.98 | 0.99 | 0.99 | 0.99 | 0.99 | 0.00 | 0.00 | 0.00 | 0.00 | 0.00 |
| 200 | 20.1 | 13.465 | 0.97 | 0.98 | 0.99 | 0.99 | 0.98 | 0.98 | 0.00 | 0.00 | 0.00 | 0.00 | 0.00 |
| 240 | 32.0 | 13.532 | 0.97 | 0.97 | 0.99 | 0.98 | 0.98 | 0.98 | 0.01 | 0.00 | 0.00 | 0.00 | 0.00 |
| 280 | 40.1 | 13.571 | 0.96 | 0.97 | 0.98 | 0.98 | 0.98 | 0.97 | 0.00 | 0.00 | 0.00 | 0.00 | 0.00 |
| 320 | 50.2 | 13.716 | 0.95 | 0.96 | 0.98 | 0.98 | 0.97 | 0.96 | 0.01 | 0.01 | 0.00 | 0.00 | 0.00 |
| 360 | 63.1 | 13.718 | 0.94 | 0.96 | 0.97 | 0.97 | 0.97 | 0.96 | 0.00 | 0.00 | 0.00 | 0.00 | 0.00 |
| 400 | 71.3 | 13.764 | 0.93 | 0.95 | 0.97 | 0.97 | 0.96 | 0.95 | 0.00 | 0.01 | 0.00 | 0.00 | 0.00 |
| 440 | 88.6 | 13.940 | 0.91 | 0.94 | 0.96 | 0.96 | 0.95 | 0.94 | 0.01 | 0.00 | 0.01 | 0.00 | 0.00 |
| 480 | 101.0 | 14.003 | 0.90 | 0.93 | 0.95 | 0.96 | 0.95 | 0.93 | 0.01 | 0.01 | 0.01 | 0.00 | 0.00 |
| 520 | 105.8 | 14.024 | 0.90 | 0.93 | 0.95 | 0.96 | 0.95 | 0.93 | 0.00 | 0.01 | 0.00 | 0.00 | 0.00 |
| 560 | 116.7 | 13.962 | 0.91 | 0.93 | 0.96 | 0.95 | 0.95 | 0.93 | 0.00 | 0.01 | 0.00 | 0.00 | 0.00 |
| 600 | 133.0 | 13.993 | 0.90 | 0.92 | 0.95 | 0.94 | 0.94 | 0.93 | 0.00 | 0.01 | 0.00 | 0.01 | 0.00 |
| 640 | 141.3 | 14.097 | 0.88 | 0.91 | 0.94 | 0.94 | 0.94 | 0.92 | 0.00 | 0.01 | 0.00 | 0.00 | 0.00 |
| 680 | 149.0 | 13.984 | 0.90 | 0.91 | 0.95 | 0.93 | 0.93 | 0.92 | 0.00 | 0.01 | 0.00 | 0.01 | 0.00 |
| 720 | 157.1 | 13.892 | 0.91 | 0.91 | 0.96 | 0.93 | 0.93 | 0.93 | 0.01 | 0.01 | 0.01 | 0.01 | 0.01 |
| 760 | 170.1 | 14.047 | 0.90 | 0.91 | 0.95 | 0.91 | 0.92 | 0.91 | 0.00 | 0.01 | 0.00 | 0.01 | 0.01 |
| 800 | 184.5 | 14.055 | 0.89 | 0.91 | 0.94 | 0.90 | 0.91 | 0.91 | 0.00 | 0.01 | 0.00 | 0.01 | 0.01 |
| 840 | 187.2 | 14.098 | 0.89 | 0.90 | 0.95 | 0.90 | 0.91 | 0.91 | 0.00 | 0.01 | 0.00 | 0.01 | 0.01 |
| 880 | 201.3 | 14.196 | 0.87 | 0.90 | 0.94 | 0.90 | 0.91 | 0.90 | 0.01 | 0.01 | 0.00 | 0.01 | 0.01 |
| 920 | 212.6 | 14.227 | 0.87 | 0.89 | 0.94 | 0.90 | 0.90 | 0.90 | 0.00 | 0.01 | 0.00 | 0.01 | 0.01 |
| 960 | 229.5 | 14.302 | 0.85 | 0.88 | 0.92 | 0.87 | 0.89 | 0.88 | 0.01 | 0.01 | 0.00 | 0.01 | 0.01 |
| 1000 | 239.2 | 14.380 | 0.84 | 0.86 | 0.92 | 0.88 | 0.87 | 0.87 | 0.01 | 0.01 | 0.01 | 0.02 | 0.01 |
| 1040 | 257.4 | 14.477 | 0.82 | 0.84 | 0.90 | 0.86 | 0.88 | 0.85 | 0.01 | 0.02 | 0.01 | 0.02 | 0.01 |
| 1080 | 268.5 | 14.723 | 0.78 | 0.81 | 0.89 | 0.85 | 0.86 | 0.83 | 0.01 | 0.04 | 0.01 | 0.02 | 0.01 |
| 1120 | 274.1 | 14.581 | 0.82 | 0.84 | 0.91 | 0.83 | 0.86 | 0.85 | 0.01 | 0.02 | 0.00 | 0.02 | 0.01 |
| 1160 | 290.3 | 14.448 | 0.83 | 0.83 | 0.90 | 0.81 | 0.84 | 0.84 | 0.02 | 0.05 | 0.02 | 0.03 | 0.02 |
| 1200 | 317.4 | 14.691 | 0.79 | 0.80 | 0.89 | 0.77 | 0.79 | 0.80 | 0.02 | 0.03 | 0.01 | 0.05 | 0.05 |
| 1240 | 300.6 | 14.608 | 0.79 | 0.81 | 0.88 | 0.83 | 0.84 | 0.82 | 0.01 | 0.02 | 0.01 | 0.03 | 0.02 |
| 1280 | 337.5 | 14.911 | 0.73 | 0.76 | 0.84 | 0.80 | 0.81 | 0.78 | 0.04 | 0.06 | 0.04 | 0.06 | 0.06 |
| 1320 | 348.4 | 15.212 | 0.69 | 0.71 | 0.80 | 0.78 | 0.79 | 0.74 | 0.04 | 0.05 | 0.04 | 0.04 | 0.02 |
| 1360 | 355.0 | 15.280 | 0.68 | 0.68 | 0.82 | 0.72 | 0.76 | 0.72 | 0.03 | 0.34 | 0.02 | 0.09 | 0.05 |
| 1400 | 381.4 | 15.363 | 0.64 | 0.63 | 0.75 | 0.67 | 0.75 | 0.68 | 0.10 | 0.67 | 0.10 | 0.11 | 0.04 |
| 1440 | 401.0 | 15.409 | 0.48 | 0.45 | 0.56 | 0.57 | 0.65 | 0.53 | 0.21 | 1.70 | 0.20 | 0.28 | 0.17 |
| 1480 | 429.1 | 15.745 | 0.34 | 0.34 | 0.40 | 0.39 | 0.40 | 0.37 | 1.02 | 3.23 | 1.00 | 1.56 | 0.76 |
| 1520 | 462.2 | 15.987 | 0.29 | 0.23 | 0.35 | 0.23 | 0.17 | 0.26 | 2.40 | 4.09 | 2.34 | 4.91 | 3.39 |
| 1560 | 508.3 | 16.184 | 0.23 | 0.16 | 0.23 | 0.11 | 0.13 | 0.18 | 9.06 | 8.18 | 8.92 | 8.03 | 6.12 |
| 1600 | 512.2 | 16.369 | 0.23 | 0.16 | 0.29 | 0.11 | 0.11 | 0.19 | 10.35 | 8.55 | 10.31 | 9.18 | 7.24 |
| 1640 | 545.4 | 16.487 | 0.21 | 0.18 | 0.29 | 0.09 | 0.09 | 0.18 | 9.25 | 10.95 | 8.65 | 9.98 | 6.55 |
| 1680 | 550.3 | 16.578 | 0.19 | 0.15 | 0.21 | 0.13 | 0.10 | 0.16 | 7.71 | 16.82 | 7.44 | 13.35 | 10.37 |
| 1720 | 570.0 | 16.781 | 0.15 | 0.11 | 0.17 | 0.11 | 0.12 | 0.14 | 8.29 | 18.48 | 7.95 | 11.00 | 10.58 |
| 1760 | 588.3 | 16.679 | 0.23 | 0.19 | 0.26 | 0.09 | 0.10 | 0.18 | 5.49 | 16.96 | 4.86 | 7.50 | 7.73 |
| 1800 | 628.3 | 16.914 | 0.21 | 0.15 | 0.23 | 0.04 | 0.04 | 0.15 | 7.58 | 10.82 | 6.43 | 9.83 | 9.07 |
| 1840 | 670.5 | 16.763 | 0.17 | 0.10 | 0.20 | 0.03 | 0.06 | 0.12 | 9.23 | 13.17 | 7.07 | 11.12 | 9.43 |
| 1880 | 705.1 | 17.461 | 0.15 | 0.08 | 0.24 | 0.03 | 0.06 | 0.12 | 6.74 | 16.04 | 4.59 | 10.34 | 12.04 |
| 1920 | 728.5 | 17.815 | 0.16 | 0.11 | 0.21 | 0.06 | 0.05 | 0.12 | 8.47 | 17.84 | 5.06 | 11.19 | 12.66 |
| 1960 | 748.6 | 17.771 | 0.08 | 0.10 | 0.08 | 0.04 | 0.04 | 0.07 | 11.89 | 22.27 | 8.52 | 13.28 | 11.98 |

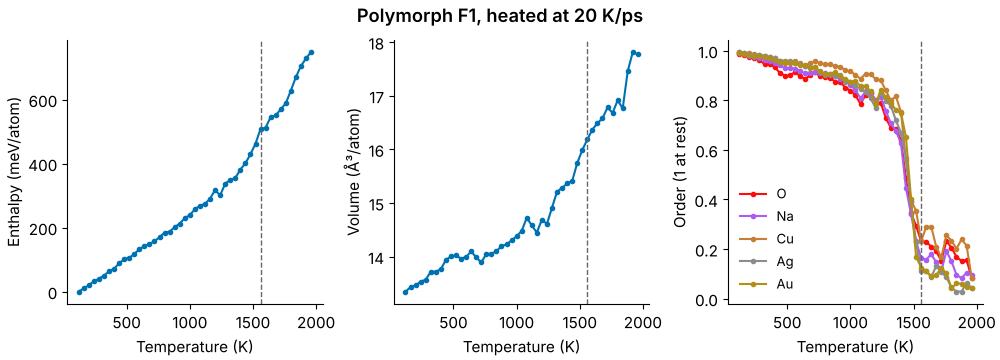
The enthalpy (from the first point), volume and each element's order as polymorph F1 is heated at 20 K/ps in the learned potential. The dashed line, at 1560 K, is where the order's mean over the atoms falls under 0.25 for good.

Heated at 20 K/ps, the crystal lost its order at about 1560 K, and all its atoms flowed from about 1520 K. A perfect crystal with no surface superheats at this rate, so it would melt below where it flowed.

Another run, with the order's mean over the atoms, and the least move among the elements:

| T (K) | Enthalpy (meV/atom) | V (Å³/atom) | Mean order | Move |
| --- | --- | --- | --- | --- |
| 120 | 0.0 | 13.314 | 0.99 | 0.00 |
| 160 | 10.3 | 13.405 | 0.99 | 0.00 |
| 200 | 20.2 | 13.463 | 0.98 | 0.00 |
| 240 | 31.4 | 13.550 | 0.97 | 0.00 |
| 280 | 42.9 | 13.614 | 0.97 | 0.00 |
| 320 | 54.1 | 13.631 | 0.97 | 0.00 |
| 360 | 63.0 | 13.652 | 0.96 | 0.00 |
| 400 | 73.3 | 13.733 | 0.96 | 0.00 |
| 440 | 83.9 | 13.739 | 0.96 | 0.00 |
| 480 | 93.5 | 13.824 | 0.95 | 0.00 |
| 520 | 106.7 | 13.951 | 0.94 | 0.00 |
| 560 | 118.9 | 13.957 | 0.94 | 0.00 |
| 600 | 130.7 | 14.017 | 0.93 | 0.00 |
| 640 | 138.2 | 13.983 | 0.93 | 0.00 |
| 680 | 151.0 | 14.018 | 0.92 | 0.00 |
| 720 | 166.0 | 14.046 | 0.91 | 0.00 |
| 760 | 171.0 | 14.074 | 0.91 | 0.00 |
| 800 | 177.0 | 14.166 | 0.90 | 0.00 |
| 840 | 190.0 | 14.190 | 0.90 | 0.00 |
| 880 | 209.5 | 14.108 | 0.89 | 0.01 |
| 920 | 219.7 | 14.170 | 0.89 | 0.01 |
| 960 | 231.6 | 14.355 | 0.88 | 0.01 |
| 1000 | 244.3 | 14.410 | 0.86 | 0.01 |
| 1040 | 251.1 | 14.497 | 0.85 | 0.00 |
| 1080 | 267.3 | 14.650 | 0.80 | 0.02 |
| 1120 | 278.2 | 14.676 | 0.80 | 0.01 |
| 1160 | 286.5 | 14.700 | 0.82 | 0.02 |
| 1200 | 301.3 | 14.771 | 0.80 | 0.01 |
| 1240 | 323.4 | 14.855 | 0.79 | 0.01 |
| 1280 | 331.0 | 15.016 | 0.68 | 0.05 |
| 1320 | 350.3 | 15.175 | 0.61 | 0.03 |
| 1360 | 365.8 | 15.235 | 0.55 | 0.08 |
| 1400 | 394.3 | 15.621 | 0.56 | 0.21 |
| 1440 | 427.7 | 15.758 | 0.57 | 0.52 |
| 1480 | 440.2 | 15.920 | 0.40 | 0.14 |
| 1520 | 466.4 | 16.093 | 0.34 | 0.18 |
| 1560 | 495.8 | 16.183 | 0.23 | 2.48 |
| 1600 | 513.5 | 16.404 | 0.15 | 6.84 |
| 1640 | 519.4 | 16.362 | 0.15 | 8.99 |
| 1680 | 532.7 | 16.407 | 0.19 | 2.90 |
| 1720 | 570.7 | 16.376 | 0.14 | 2.32 |
| 1760 | 592.8 | 16.645 | 0.19 | 3.35 |
| 1800 | 616.2 | 16.856 | 0.12 | 7.75 |
| 1840 | 637.9 | 17.128 | 0.15 | 7.52 |
| 1880 | 679.2 | 17.275 | 0.10 | 8.59 |
| 1920 | 705.0 | 17.556 | 0.11 | 4.33 |
| 1960 | 773.0 | 17.889 | 0.09 | 5.20 |

Another run, with the order's mean over the atoms, and the least move among the elements:

| T (K) | Enthalpy (meV/atom) | V (Å³/atom) | Mean order | Move |
| --- | --- | --- | --- | --- |
| 120 | 0.0 | 13.326 | 0.99 | 0.00 |
| 160 | 11.3 | 13.362 | 0.99 | 0.00 |
| 200 | 20.9 | 13.489 | 0.98 | 0.00 |
| 240 | 31.3 | 13.573 | 0.98 | 0.00 |
| 280 | 40.2 | 13.656 | 0.97 | 0.00 |
| 320 | 49.5 | 13.653 | 0.97 | 0.00 |
| 360 | 62.2 | 13.703 | 0.96 | 0.00 |
| 400 | 76.8 | 13.688 | 0.96 | 0.00 |
| 440 | 85.0 | 13.864 | 0.95 | 0.00 |
| 480 | 91.2 | 13.784 | 0.95 | 0.00 |
| 520 | 103.8 | 13.749 | 0.95 | 0.00 |
| 560 | 116.2 | 13.798 | 0.94 | 0.00 |
| 600 | 123.4 | 13.737 | 0.94 | 0.00 |
| 640 | 139.5 | 13.894 | 0.93 | 0.00 |
| 680 | 151.0 | 13.986 | 0.92 | 0.00 |
| 720 | 158.5 | 14.130 | 0.91 | 0.00 |
| 760 | 167.5 | 14.225 | 0.90 | 0.01 |
| 800 | 188.9 | 14.321 | 0.89 | 0.00 |
| 840 | 193.0 | 14.247 | 0.89 | 0.00 |
| 880 | 205.2 | 14.381 | 0.88 | 0.00 |
| 920 | 223.1 | 14.414 | 0.88 | 0.00 |
| 960 | 227.7 | 14.467 | 0.86 | 0.00 |
| 1000 | 240.8 | 14.454 | 0.87 | 0.00 |
| 1040 | 254.9 | 14.544 | 0.86 | 0.00 |
| 1080 | 265.4 | 14.574 | 0.86 | 0.00 |
| 1120 | 276.4 | 14.548 | 0.84 | 0.01 |
| 1160 | 283.8 | 14.659 | 0.83 | 0.00 |
| 1200 | 299.5 | 14.882 | 0.80 | 0.01 |
| 1240 | 316.6 | 14.897 | 0.78 | 0.01 |
| 1280 | 333.0 | 15.039 | 0.76 | 0.01 |
| 1320 | 358.0 | 15.102 | 0.76 | 0.01 |
| 1360 | 367.8 | 15.230 | 0.64 | 0.11 |
| 1400 | 392.5 | 15.263 | 0.64 | 0.04 |
| 1440 | 420.0 | 15.501 | 0.53 | 0.12 |
| 1480 | 448.4 | 15.665 | 0.26 | 0.74 |
| 1520 | 468.6 | 15.996 | 0.30 | 2.06 |
| 1560 | 473.7 | 16.305 | 0.18 | 2.26 |
| 1600 | 500.8 | 16.254 | 0.20 | 2.07 |
| 1640 | 491.2 | 16.189 | 0.22 | 2.44 |
| 1680 | 534.8 | 16.839 | 0.23 | 1.63 |
| 1720 | 548.5 | 16.772 | 0.24 | 1.27 |
| 1760 | 548.5 | 16.651 | 0.21 | 4.86 |
| 1800 | 602.5 | 17.058 | 0.14 | 5.00 |
| 1840 | 664.5 | 17.540 | 0.13 | 8.13 |
| 1880 | 678.6 | 17.359 | 0.07 | 6.79 |
| 1920 | 705.8 | 17.382 | 0.02 | 10.68 |
| 1960 | 734.1 | 17.361 | 0.02 | 12.63 |

Read in the same way, the runs give:

| Run | Order lost (K) | Flows (K) |
| --- | --- | --- |
| 1 | 1560 | 1520 |
| 2 | 1560 | 1560 |
| 3 | 1560 | 1760 |

Over 3 independent heating runs the order was lost at 1560 ± 20 K. That error is the runs' scatter, and leaves out the potential's own. It is the standard error of the mean, or half the step between rows if that is larger.

## The crystal beside its own melt

A second copy of the box was melted, and cooled to 1240 K. That melt and the crystal were each followed there for 8 ps at zero pressure. The enthalpy is from the crystal at rest. Errors are from five blocks, and are doubled, since blocks so short are correlated.

|  | Enthalpy (meV/atom) | V (Å³/atom) |
| --- | --- | --- |
| Crystal | 348.8 ± 8.4 | 14.716 ± 0.122 |
| Melt | 584.7 ± 15.6 | 16.715 ± 0.115 |

So the heat of melting at that temperature is 584.7 − 348.8 = 236 ± 18 meV per atom, and the volume changes by 16.715/14.716 − 1 = 14%. A melt that is thick at that temperature may not have had time to settle, which those errors leave out.

A surface takes away the barrier to melting, so such a melt was stacked on a slab of the crystal 41.0 Å thick, cut across the c axis where that leaves the least dipole. That gave 1080 atoms, 65.7 Å long, with two interfaces of 257 Å². Copies settled for 4 ps at each temperature and then ran for 40 ps at zero pressure. Melting takes up heat and freezing gives it out, so the enthalpy shows which side grows. The table has it in meV per atom, from the mean of each run's first three values.

| Time (ps) | 1010 K | 1130 K | 1260 K | 1390 K | 1510 K | 1640 K |
| --- | --- | --- | --- | --- | --- | --- |
| 1 | 3.1 | 7.8 | 2.5 | -2.9 | -1.7 | -7.7 |
| 3 | 1.4 | -1.7 | -0.8 | -3.0 | 0.9 | -6.0 |
| 5 | -4.5 | -6.1 | -1.7 | 5.9 | 0.8 | 13.7 |
| 7 | -1.6 | 0.0 | -1.6 | 10.8 | 10.3 | 21.8 |
| 9 | -0.8 | -10.2 | -3.6 | 14.8 | 18.9 | 30.6 |
| 11 | 1.7 | -11.1 | 4.8 | 10.7 | 25.7 | 43.4 |
| 13 | -0.7 | -16.0 | -1.8 | 14.6 | 29.7 | 51.5 |
| 15 | -6.3 | -15.3 | -6.1 | 27.1 | 28.0 | 61.8 |
| 17 | -4.0 | -14.3 | -1.7 | 31.6 | 27.5 | 58.8 |
| 19 | -7.9 | -11.3 | -6.7 | 38.7 | 25.4 | 63.8 |
| 21 | -12.1 | -15.2 | -6.1 | 36.8 | 23.8 | 66.5 |
| 23 | -10.2 | -11.3 | -6.9 | 37.6 | 29.3 | 72.7 |
| 25 | -2.9 | -9.6 | -8.5 | 29.4 | 36.5 | 76.0 |
| 27 | -4.5 | -7.5 | -10.4 | 35.7 | 42.7 | 63.0 |
| 29 | -6.3 | -18.8 | -11.7 | 45.5 | 30.2 | 70.3 |
| 31 | -1.7 | -19.3 | -14.6 | 49.6 | 35.0 | 76.1 |
| 33 | -8.7 | -16.9 | -11.9 | 30.0 | 41.9 | 77.3 |
| 35 | -4.3 | -21.9 | -7.4 | 39.6 | 34.0 | 87.4 |
| 37 | -2.0 | -17.1 | -11.0 | 38.1 | 40.5 | 88.7 |
| 39 | -6.2 | -16.8 | -9.2 | 39.7 | 37.6 | 85.8 |

The mean of the last three values, over the heat of melting of 236 meV per atom, is the run's rise, which is about the share of the box that melted between those times. It misses what melted sooner, so it can be small in a hot run whose slab has gone. Its error is from the scatter between successive values, taken 1.6 times since they are correlated. The table also gives the share of each element's atoms in the slab that ended within 1.5 Å of where they began, and the share of the melt's atoms within 0.7 Å of the crystal's lattice, carried on beyond its faces, at the start and at the end. A run melts if its rise is over 6% and over twice its error. If instead no element kept 30% of its places, its slab counts as gone, by melting while it settled, provided that a colder run melted. Otherwise it has only left its places, as sliding would do too. It grows if half the melt ends on the lattice, or if the enthalpy fell by 6% and the share on the lattice rose by 10 points, since a cold melt also gives out heat by relaxing.

| T (K) | Rise (%) | O kept (%) | Na kept (%) | Cu kept (%) | Ag kept (%) | Au kept (%) | Melt on the lattice (%) | Verdict |
| --- | --- | --- | --- | --- | --- | --- | --- | --- |
| 1010 | -2 ± 2 | 100 | 88 | 100 | 100 | 100 | 4 to 4 | steady |
| 1130 | -8 ± 2 | 100 | 82 | 100 | 100 | 100 | 3 to 6 | steady |
| 1260 | -4 ± 1 | 75 | 63 | 75 | 98 | 99 | 4 to 7 | steady |
| 1390 | 17 ± 3 | 9 | 2 | 8 | 2 | 2 | 4 to 1 | melts |
| 1510 | 16 ± 2 | 3 | 0 | 4 | 2 | 2 | 2 to 1 | melts |
| 1640 | 37 ± 3 | 1 | 0 | 0 | 0 | 0 | 2 to 0 | melts |

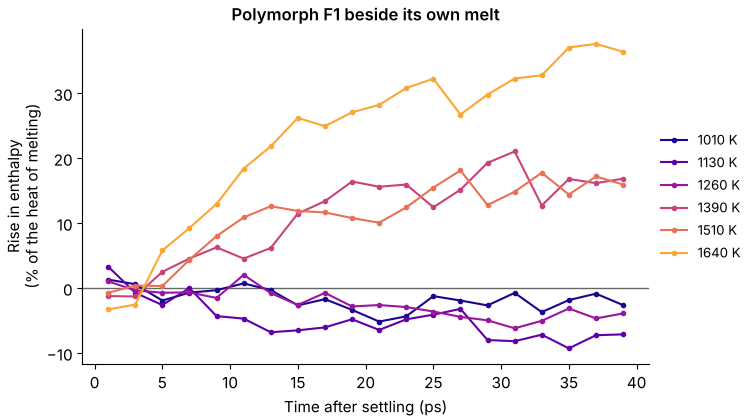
The enthalpy of a box of polymorph F1 and its melt against time, at 6 temperatures, from each run's start and as a share of the heat of melting. A rising line is melting, and a falling one is growth or a relaxing melt. A level line is a slab that neither melts nor grows, or one that has already gone.

Beside its own melt it melted from 1390 K, and at 1260 K did not clearly melt in 40 ps. It was never seen to grow, so the melting point may be well below 1390 K, and below runs in which the slab stood. A complex crystal grows far more slowly than it melts, and a slab this thin can melt a little below the bulk. This is melting to a liquid of the same composition, and a real sample may first split into other compounds, which takes longer than any of these runs.

## Runs at fixed temperatures

Independent runs began from the crystal at rest. Each settled for 10 ps and was measured for 20 ps at zero pressure, and then ran for 20 ps in its mean cell with a weak thermostat, so that the vibrations are undisturbed. The temperatures were chosen from the runs above. The enthalpy is measured from the crystal at rest, and errors are from five blocks.

| T set (K) | T found (K) | Enthalpy (meV/atom) | V (Å³/atom) | a (Å) | b (Å) | c (Å) | α (°) | β (°) | γ (°) |
| --- | --- | --- | --- | --- | --- | --- | --- | --- | --- |
| 300 | 305 | 78.2 ± 0.9 | 13.682 ± 0.016 | 2.818 ± 0.001 | 5.978 ± 0.005 | 19.498 ± 0.041 | 91.04 ± 0.04 | 90.06 ± 0.08 | 89.91 ± 0.06 |
| 550 | 549 | 144.6 ± 1.6 | 14.033 ± 0.024 | 2.820 ± 0.001 | 5.964 ± 0.007 | 20.035 ± 0.059 | 91.11 ± 0.07 | 89.42 ± 0.19 | 90.04 ± 0.09 |
| 800 | 790 | 211.9 ± 1.0 | 14.324 ± 0.042 | 2.821 ± 0.001 | 5.975 ± 0.005 | 20.402 ± 0.068 | 91.18 ± 0.28 | 90.27 ± 0.22 | 89.94 ± 0.13 |
| 1025 | 1016 | 276.7 ± 2.6 | 14.524 ± 0.049 | 2.827 ± 0.001 | 5.985 ± 0.015 | 20.612 ± 0.122 | 90.93 ± 0.19 | 90.27 ± 0.53 | 90.03 ± 0.05 |
| 1275 | 1273 | 357.5 ± 4.9 | 14.914 ± 0.050 | 2.826 ± 0.003 | 6.014 ± 0.014 | 21.080 ± 0.096 | 91.14 ± 0.41 | 90.89 ± 0.34 | 90.06 ± 0.13 |

A run that is still changing shows a drift. These are successive tenths of each measured stretch, as the enthalpy in meV per atom and V in Å³ per atom.

| Tenth | 300 K | 550 K | 800 K | 1025 K | 1275 K |
| --- | --- | --- | --- | --- | --- |
| 1 | 76.7, 13.648 | 141.5, 13.897 | 210.4, 14.190 | 272.8, 14.350 | 365.0, 14.982 |
| 2 | 77.3, 13.724 | 139.5, 13.985 | 209.1, 14.179 | 274.0, 14.387 | 364.1, 15.097 |
| 3 | 80.9, 13.721 | 148.0, 13.985 | 208.6, 14.367 | 277.9, 14.467 | 359.5, 15.029 |
| 4 | 81.4, 13.670 | 140.3, 14.108 | 212.9, 14.442 | 281.0, 14.452 | 373.1, 14.950 |
| 5 | 78.3, 13.654 | 137.1, 14.117 | 217.7, 14.372 | 274.8, 14.577 | 362.9, 14.918 |
| 6 | 78.4, 13.601 | 146.6, 14.040 | 209.9, 14.285 | 263.1, 14.601 | 347.0, 14.853 |
| 7 | 77.9, 13.670 | 148.6, 14.029 | 213.2, 14.245 | 275.7, 14.652 | 357.2, 14.905 |
| 8 | 78.9, 13.674 | 146.9, 14.069 | 208.1, 14.334 | 278.5, 14.639 | 366.9, 14.910 |
| 9 | 77.7, 13.712 | 149.0, 14.023 | 214.9, 14.409 | 282.2, 14.585 | 343.9, 14.753 |
| 10 | 74.1, 13.741 | 148.5, 14.078 | 214.6, 14.421 | 286.5, 14.525 | 335.3, 14.743 |

Straight lines were put through the runs at 300, 550, 800, 1025 and 1275 K. They take the two coldest runs, and further ones for as long as the framework stands, no element diffuses and the relaxed frame stays within 3 meV per atom of the coldest's (below). A line's slope is Σ (T − T̄) y / Σ (T − T̄)², where T is the temperature found and Σ (T − T̄)² = 577613 K². With y = ln V, the volume's expansion is 49.780/577613 = 86 ± 4 × 10⁻⁶/K. The same for a, b and c gives 3 ± 1, 6 ± 3 and 77 ± 6 × 10⁻⁶/K. With y the enthalpy in meV, the heat capacity is 166077/577613 = 0.2875 meV/K per atom, or 3.34 ± 0.06 k. The errors are from the blocks' errors, or from the points' scatter about the line where that is larger. These are means over that range with classical nuclei, and a classical harmonic crystal has exactly 3 k.

In polymorph F1 the volume had not settled at fixed temperature: over the 20 ps in which it was averaged, it drifted by −2.2% at 1275 K. So that run's volume and enthalpy aren't equilibrium values, which the ± doesn't cover. The expansion and heat capacity partly measure that drift. The steady runs alone, from 300 to 1025 K, give (84 ± 7) × 10⁻⁶/K and 3.24 ± 0.04 k per atom. The crystal's shorter run for comparison with its melt may be unsettled too, which the ± of the changes in enthalpy and volume on melting don't cover.

## Whether it survives

The last frame of each run was relaxed at 0 K, cell and all. A crystal that only vibrated returns to its starting energy, one that gathered defects ends above it, and an end below it is a lower structure or distortion that this box can hold. The framework counts as standing if the order's mean over the atoms is over 0.2 and some element's is over 0.3.

| T (K) | O order | Na order | Cu order | Ag order | Au order | Mean order | Relaxed energy (meV/atom) | Relaxed V (Å³/atom) | Atoms off their sites |
| --- | --- | --- | --- | --- | --- | --- | --- | --- | --- |
| 300 | 0.95 | 0.97 | 0.98 | 0.98 | 0.97 | 0.97 | -1.9 | 13.348 | 0 |
| 550 | 0.89 | 0.93 | 0.95 | 0.95 | 0.94 | 0.92 | -1.7 | 13.546 | 0 |
| 800 | 0.85 | 0.88 | 0.92 | 0.90 | 0.90 | 0.88 | -1.5 | 13.631 | 0 |
| 1025 | 0.82 | 0.85 | 0.90 | 0.86 | 0.87 | 0.85 | -1.8 | 13.619 | 0 |
| 1275 | 0.74 | 0.77 | 0.84 | 0.77 | 0.80 | 0.78 | -1.8 | 13.544 | 0 |

The framework stood for 50 ps at 300, 550, 800, 1025 and 1275 K. That from 300 K ended 1.9 meV per atom below the starting structure, with every atom near a starting site, and 550, 800, 1025 and 1275 K gave a lower state too. Na changed place at 1275 K without travelling far, whether by hops, by groups that turn or by a part that slid.

## Thermal motion

The atoms' paths were followed over the last 40 ps of each run.

The mean squared displacement of O, in Å²:

| Time (ps) | 300 K | 550 K | 800 K | 1025 K | 1275 K |
| --- | --- | --- | --- | --- | --- |
| 0.05 | 0.035 | 0.069 | 0.103 | 0.136 | 0.174 |
| 0.10 | 0.049 | 0.098 | 0.147 | 0.199 | 0.263 |
| 0.15 | 0.061 | 0.119 | 0.178 | 0.235 | 0.314 |
| 0.25 | 0.062 | 0.124 | 0.195 | 0.257 | 0.363 |
| 0.45 | 0.062 | 0.121 | 0.197 | 0.265 | 0.398 |
| 0.75 | 0.056 | 0.113 | 0.191 | 0.255 | 0.378 |
| 1.35 | 0.061 | 0.115 | 0.173 | 0.239 | 0.375 |
| 2.30 | 0.061 | 0.118 | 0.193 | 0.247 | 0.360 |
| 4.00 | 0.059 | 0.118 | 0.188 | 0.249 | 0.355 |
| 6.00 | 0.061 | 0.112 | 0.185 | 0.252 | 0.358 |
| 8.00 | 0.060 | 0.122 | 0.193 | 0.254 | 0.345 |
| 10.00 | 0.062 | 0.114 | 0.172 | 0.242 | 0.340 |
| 12.00 | 0.059 | 0.118 | 0.197 | 0.245 | 0.374 |
| 14.00 | 0.063 | 0.120 | 0.190 | 0.238 | 0.372 |
| 16.00 | 0.060 | 0.121 | 0.188 | 0.248 | 0.380 |

The mean squared displacement of Na, in Å²:

| Time (ps) | 300 K | 550 K | 800 K | 1025 K | 1275 K |
| --- | --- | --- | --- | --- | --- |
| 0.05 | 0.056 | 0.104 | 0.153 | 0.194 | 0.249 |
| 0.10 | 0.086 | 0.167 | 0.260 | 0.345 | 0.477 |
| 0.15 | 0.090 | 0.173 | 0.271 | 0.363 | 0.522 |
| 0.25 | 0.101 | 0.211 | 0.336 | 0.437 | 0.634 |
| 0.45 | 0.092 | 0.203 | 0.336 | 0.449 | 0.719 |
| 0.75 | 0.085 | 0.185 | 0.315 | 0.428 | 0.706 |
| 1.35 | 0.093 | 0.197 | 0.311 | 0.423 | 0.738 |
| 2.30 | 0.093 | 0.194 | 0.327 | 0.431 | 0.762 |
| 4.00 | 0.091 | 0.198 | 0.334 | 0.437 | 0.861 |
| 6.00 | 0.089 | 0.184 | 0.316 | 0.432 | 0.915 |
| 8.00 | 0.090 | 0.205 | 0.317 | 0.428 | 1.042 |
| 10.00 | 0.092 | 0.190 | 0.288 | 0.406 | 1.158 |
| 12.00 | 0.086 | 0.192 | 0.347 | 0.427 | 1.277 |
| 14.00 | 0.099 | 0.196 | 0.333 | 0.420 | 1.480 |
| 16.00 | 0.089 | 0.218 | 0.304 | 0.426 | 1.569 |

The mean squared displacement of Cu, in Å²:

| Time (ps) | 300 K | 550 K | 800 K | 1025 K | 1275 K |
| --- | --- | --- | --- | --- | --- |
| 0.05 | 0.019 | 0.035 | 0.050 | 0.065 | 0.081 |
| 0.10 | 0.038 | 0.071 | 0.104 | 0.136 | 0.173 |
| 0.15 | 0.044 | 0.084 | 0.124 | 0.163 | 0.215 |
| 0.25 | 0.046 | 0.090 | 0.144 | 0.187 | 0.262 |
| 0.45 | 0.042 | 0.082 | 0.139 | 0.187 | 0.288 |
| 0.75 | 0.039 | 0.080 | 0.139 | 0.183 | 0.276 |
| 1.35 | 0.042 | 0.078 | 0.119 | 0.164 | 0.268 |
| 2.30 | 0.041 | 0.081 | 0.139 | 0.174 | 0.253 |
| 4.00 | 0.039 | 0.081 | 0.133 | 0.174 | 0.252 |
| 6.00 | 0.041 | 0.075 | 0.129 | 0.178 | 0.253 |
| 8.00 | 0.040 | 0.087 | 0.135 | 0.180 | 0.248 |
| 10.00 | 0.042 | 0.077 | 0.118 | 0.164 | 0.244 |
| 12.00 | 0.040 | 0.080 | 0.143 | 0.173 | 0.270 |
| 14.00 | 0.043 | 0.081 | 0.136 | 0.167 | 0.266 |
| 16.00 | 0.039 | 0.083 | 0.130 | 0.175 | 0.278 |

The mean squared displacement of Ag, in Å²:

| Time (ps) | 300 K | 550 K | 800 K | 1025 K | 1275 K |
| --- | --- | --- | --- | --- | --- |
| 0.05 | 0.016 | 0.029 | 0.041 | 0.054 | 0.067 |
| 0.10 | 0.048 | 0.088 | 0.126 | 0.166 | 0.207 |
| 0.15 | 0.074 | 0.137 | 0.198 | 0.264 | 0.336 |
| 0.25 | 0.088 | 0.167 | 0.253 | 0.352 | 0.481 |
| 0.45 | 0.083 | 0.167 | 0.267 | 0.395 | 0.599 |
| 0.75 | 0.076 | 0.150 | 0.240 | 0.374 | 0.648 |
| 1.35 | 0.061 | 0.128 | 0.219 | 0.339 | 0.600 |
| 2.30 | 0.076 | 0.150 | 0.241 | 0.356 | 0.568 |
| 4.00 | 0.073 | 0.144 | 0.232 | 0.342 | 0.561 |
| 6.00 | 0.074 | 0.140 | 0.234 | 0.368 | 0.575 |
| 8.00 | 0.074 | 0.144 | 0.234 | 0.358 | 0.576 |
| 10.00 | 0.081 | 0.150 | 0.230 | 0.340 | 0.557 |
| 12.00 | 0.065 | 0.135 | 0.256 | 0.356 | 0.572 |
| 14.00 | 0.077 | 0.149 | 0.236 | 0.325 | 0.615 |
| 16.00 | 0.071 | 0.146 | 0.228 | 0.343 | 0.604 |

The mean squared displacement of Au, in Å²:

| Time (ps) | 300 K | 550 K | 800 K | 1025 K | 1275 K |
| --- | --- | --- | --- | --- | --- |
| 0.05 | 0.009 | 0.016 | 0.024 | 0.031 | 0.039 |
| 0.10 | 0.029 | 0.053 | 0.076 | 0.100 | 0.127 |
| 0.15 | 0.048 | 0.088 | 0.128 | 0.169 | 0.219 |
| 0.25 | 0.063 | 0.120 | 0.180 | 0.248 | 0.346 |
| 0.45 | 0.059 | 0.115 | 0.180 | 0.265 | 0.436 |
| 0.75 | 0.062 | 0.121 | 0.190 | 0.276 | 0.487 |
| 1.35 | 0.046 | 0.089 | 0.145 | 0.230 | 0.465 |
| 2.30 | 0.054 | 0.113 | 0.178 | 0.248 | 0.417 |
| 4.00 | 0.054 | 0.101 | 0.164 | 0.233 | 0.410 |
| 6.00 | 0.053 | 0.098 | 0.165 | 0.253 | 0.423 |
| 8.00 | 0.051 | 0.105 | 0.167 | 0.245 | 0.441 |
| 10.00 | 0.061 | 0.104 | 0.153 | 0.233 | 0.420 |
| 12.00 | 0.044 | 0.101 | 0.177 | 0.235 | 0.401 |
| 14.00 | 0.058 | 0.110 | 0.160 | 0.242 | 0.439 |
| 16.00 | 0.053 | 0.102 | 0.167 | 0.234 | 0.455 |

U is the variance of an atom's position along one direction, for the atoms that kept to one site, with their mean position over each picosecond within 1 Å of it, and B = 8π²U is the thermal factor that diffraction would measure. Their errors are from the scatter among copies of one site, and from how far the run was off its temperature, and are doubled, since the copies don't move independently. The counts and the furthest move compare an atom's mean position in the last picosecond with that in the first, so they leave out vibration and fast turning. D is a sixth of the slope of the mean squared displacement, between a tenth and four tenths of the run. It is resolved if it's over three times its error, from resampling the atoms, and ten atoms went beyond 2 Å, or if it's over twice its error and five went beyond 6 Å. The element then diffuses if two went beyond 6 Å, and otherwise D is an upper limit. Short of that, it changes place if any atom went beyond 2 Å, and strays if over a quarter of its atoms didn't keep to one site. Otherwise it vibrates, off its site if half its atoms ended over 0.5 Å from any.

| T (K) | Element | Atoms | Kept one site | Median from a site (Å) | U (Å²) | B (Å²) | Over 2 Å | Over 6 Å | Furthest (Å) | D (cm²/s) | Verdict |
| --- | --- | --- | --- | --- | --- | --- | --- | --- | --- | --- | --- |
| 300 | O | 120 | 120 | 0.10 | 0.0101 ± 0.0003 | 0.80 ± 0.03 | 0 | 0 | 0.1 | not resolved | vibrates |
| 300 | Na | 60 | 60 | 0.05 | 0.0153 ± 0.0005 | 1.21 ± 0.04 | 0 | 0 | 0.3 | not resolved | vibrates |
| 300 | Cu | 60 | 60 | 0.09 | 0.0068 ± 0.0002 | 0.53 ± 0.02 | 0 | 0 | 0.1 | not resolved | vibrates |
| 300 | Ag | 60 | 60 | 0.08 | 0.0121 ± 0.0004 | 0.96 ± 0.03 | 0 | 0 | 0.1 | not resolved | vibrates |
| 300 | Au | 60 | 60 | 0.04 | 0.0089 ± 0.0003 | 0.70 ± 0.03 | 0 | 0 | 0.1 | not resolved | vibrates |
| 550 | O | 120 | 120 | 0.18 | 0.0190 ± 0.0002 | 1.50 ± 0.01 | 0 | 0 | 0.2 | not resolved | vibrates |
| 550 | Na | 60 | 60 | 0.09 | 0.0321 ± 0.0005 | 2.53 ± 0.04 | 0 | 0 | 0.3 | not resolved | vibrates |
| 550 | Cu | 60 | 60 | 0.17 | 0.0130 ± 0.0001 | 1.03 ± 0.01 | 0 | 0 | 0.2 | not resolved | vibrates |
| 550 | Ag | 60 | 60 | 0.14 | 0.0238 ± 0.0004 | 1.88 ± 0.03 | 0 | 0 | 0.2 | not resolved | vibrates |
| 550 | Au | 60 | 60 | 0.08 | 0.0171 ± 0.0003 | 1.35 ± 0.02 | 0 | 0 | 0.2 | not resolved | vibrates |
| 800 | O | 120 | 120 | 0.21 | 0.0305 ± 0.0008 | 2.41 ± 0.06 | 0 | 0 | 0.3 | not resolved | vibrates |
| 800 | Na | 60 | 60 | 0.10 | 0.0530 ± 0.0017 | 4.19 ± 0.13 | 0 | 0 | 0.6 | not resolved | vibrates |
| 800 | Cu | 60 | 60 | 0.20 | 0.0215 ± 0.0006 | 1.70 ± 0.04 | 0 | 0 | 0.2 | not resolved | vibrates |
| 800 | Ag | 60 | 60 | 0.15 | 0.0381 ± 0.0011 | 3.01 ± 0.09 | 0 | 0 | 0.3 | not resolved | vibrates |
| 800 | Au | 60 | 60 | 0.10 | 0.0270 ± 0.0008 | 2.13 ± 0.07 | 0 | 0 | 0.2 | not resolved | vibrates |
| 1025 | O | 120 | 120 | 0.23 | 0.0410 ± 0.0008 | 3.24 ± 0.06 | 0 | 0 | 0.2 | not resolved | vibrates |
| 1025 | Na | 60 | 60 | 0.09 | 0.0712 ± 0.0017 | 5.62 ± 0.14 | 0 | 0 | 0.5 | not resolved | vibrates |
| 1025 | Cu | 60 | 60 | 0.21 | 0.0288 ± 0.0006 | 2.27 ± 0.05 | 0 | 0 | 0.2 | not resolved | vibrates |
| 1025 | Ag | 60 | 60 | 0.18 | 0.0576 ± 0.0014 | 4.55 ± 0.11 | 0 | 0 | 0.5 | not resolved | vibrates |
| 1025 | Au | 60 | 60 | 0.11 | 0.0398 ± 0.0009 | 3.14 ± 0.07 | 0 | 0 | 0.4 | not resolved | vibrates |
| 1275 | O | 120 | 120 | 0.30 | 0.0607 ± 0.0006 | 4.79 ± 0.05 | 0 | 0 | 0.6 | not resolved | vibrates |
| 1275 | Na | 60 | 47 | 0.17 | 0.1111 ± 0.0021 | 8.77 ± 0.17 | 10 | 0 | 4.1 | at most 1.04e-6 ± 3.29e-7 | changes place |
| 1275 | Cu | 60 | 60 | 0.27 | 0.0433 ± 0.0006 | 3.42 ± 0.04 | 0 | 0 | 0.5 | not resolved | vibrates |
| 1275 | Ag | 60 | 58 | 0.32 | 0.0971 ± 0.0016 | 7.67 ± 0.12 | 0 | 0 | 0.7 | not resolved | vibrates |
| 1275 | Au | 60 | 59 | 0.23 | 0.0721 ± 0.0014 | 5.69 ± 0.11 | 0 | 0 | 0.7 | not resolved | vibrates |

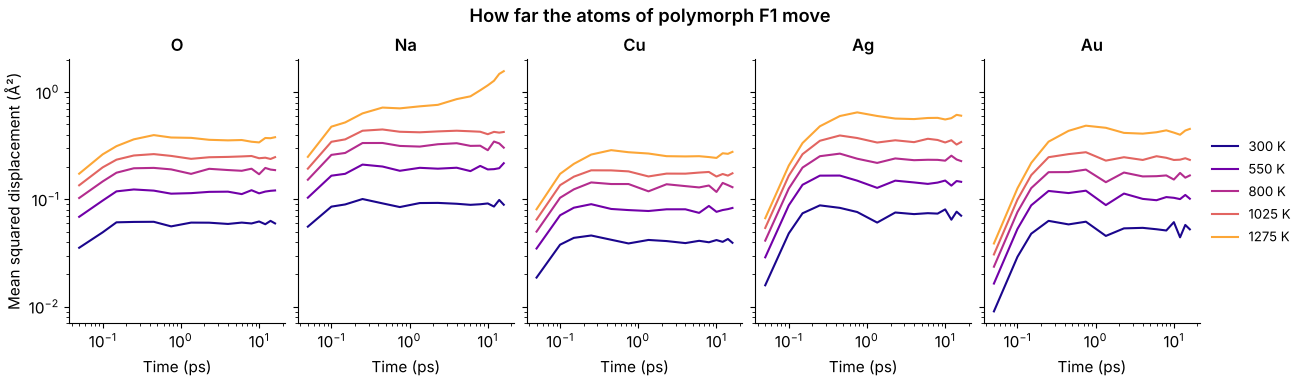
Each element's mean squared displacement against time in polymorph F1, with no defects put in. A level line is bounded motion, such as vibration or a group's turning, and one that keeps rising is hopping, diffusion or the sliding of layers or chains.

## Radial distributions

g(r) is the density of one element's atoms at a distance r from another's, over their mean density. It was gathered in the mean cell in steps of 0.05 Å, and is printed in steps of 0.1 Å from the first that isn't empty.

At 300 K:

| r (Å) | O–O | O–Na | O–Cu | O–Ag | O–Au | Na–Na | Na–Cu | Na–Ag | Na–Au | Cu–Cu | Cu–Ag | Cu–Au | Ag–Ag | Ag–Au | Au–Au |
| --- | --- | --- | --- | --- | --- | --- | --- | --- | --- | --- | --- | --- | --- | --- | --- |
| 1.75 | 0 | 0 | 2.80 | 0 | 0 | 0 | 0 | 0 | 0 | 0 | 0 | 0 | 0 | 0 | 0 |
| 1.85 | 0 | 0 | 21.47 | 0 | 0 | 0 | 0 | 0 | 0 | 0 | 0 | 0 | 0 | 0 | 0 |
| 1.95 | 0 | 0 | 11.19 | 0 | 0 | 0 | 0 | 0 | 0 | 0 | 0 | 0 | 0 | 0 | 0 |
| 2.05 | 0 | 0.24 | 1.42 | 0.10 | 0 | 0 | 0 | 0 | 0 | 0 | 0 | 0 | 0 | 0 | 0 |
| 2.15 | 0 | 3.85 | 0.04 | 1.60 | 0 | 0 | 0 | 0 | 0 | 0 | 0 | 0 | 0 | 0 | 0 |
| 2.25 | 0.03 | 11.41 | 0 | 2.71 | 0 | 0 | 0 | 0 | 0 | 0 | 0 | 0 | 0 | 0 | 0 |
| 2.35 | 0.81 | 9.76 | 0 | 1.50 | 0 | 0 | 0 | 0 | 0 | 0 | 0 | 0 | 0 | 0 | 0 |
| 2.45 | 2.27 | 3.95 | 0 | 0.38 | 0 | 0.01 | 0 | 0 | 0 | 0 | 0 | 0 | 0 | 0 | 0 |
| 2.55 | 1.79 | 0.93 | 0 | 0.08 | 0 | 0.24 | 0 | 0 | 0 | 0 | 0 | 0 | 0.06 | 0.02 | 0.01 |
| 2.65 | 1.57 | 0.36 | 0.01 | 0.01 | 0 | 1.74 | 0 | 0 | 0 | 0.19 | 0 | 0 | 1.71 | 1.37 | 1.53 |
| 2.75 | 2.68 | 0.22 | 0.06 | 0 | 0 | 4.74 | 0.15 | 0 | 0 | 5.83 | 0.09 | 0 | 6.73 | 7.53 | 11.04 |
| 2.85 | 2.54 | 0.22 | 0.20 | 0 | 0 | 6.14 | 1.58 | 0 | 0 | 9.34 | 0.67 | 0 | 9.61 | 11.88 | 21.67 |
| 2.95 | 1.39 | 0.22 | 0.55 | 0 | 0 | 2.91 | 5.09 | 0.02 | 0 | 1.08 | 2.50 | 0 | 6.37 | 7.86 | 17.07 |
| 3.05 | 0.42 | 0.25 | 0.91 | 0 | 0 | 1.22 | 6.69 | 0.09 | 0 | 0 | 4.27 | 0 | 3.46 | 2.53 | 7.70 |
| 3.15 | 0.21 | 0.25 | 1.03 | 0.03 | 0 | 1.57 | 4.95 | 0.49 | 0 | 0.01 | 4.12 | 0 | 2.04 | 0.52 | 2.49 |
| 3.25 | 0.63 | 0.25 | 0.92 | 0.12 | 0 | 2.72 | 3.85 | 1.48 | 0 | 0.10 | 1.70 | 0 | 0.79 | 0.09 | 0.53 |
| 3.35 | 1.53 | 0.34 | 0.63 | 0.49 | 0 | 3.56 | 2.64 | 2.75 | 0 | 0.67 | 0.32 | 0 | 0.25 | 0.01 | 0.12 |
| 3.45 | 2.77 | 0.58 | 0.34 | 1.25 | 0 | 3.58 | 1.69 | 2.99 | 0 | 1.87 | 0.04 | 0 | 0.08 | 0 | 0.02 |
| 3.55 | 3.56 | 1.03 | 0.19 | 1.97 | 0 | 2.53 | 1.20 | 2.11 | 0 | 2.89 | 0.01 | 0 | 0.01 | 0 | 0.01 |
| 3.65 | 4.75 | 1.54 | 0.28 | 2.07 | 0 | 1.47 | 1.07 | 0.90 | 0 | 3.56 | 0 | 0 | 0.10 | 0.03 | 0.02 |
| 3.75 | 3.85 | 1.64 | 0.42 | 1.58 | 0 | 0.60 | 0.98 | 0.24 | 0 | 2.92 | 0 | 0 | 0.39 | 0.14 | 0.07 |
| 3.85 | 2.39 | 1.35 | 0.65 | 1.05 | 0 | 0.16 | 0.85 | 0.04 | 0 | 1.82 | 0 | 0 | 1.32 | 0.48 | 0.69 |
| 3.95 | 1.36 | 0.91 | 1.00 | 0.62 | 0 | 0.06 | 1.80 | 0.01 | 0 | 0.67 | 0 | 0.02 | 2.40 | 0.87 | 2.44 |
| 4.05 | 0.54 | 0.75 | 1.70 | 0.34 | 0 | 0.02 | 5.11 | 0 | 0 | 0.16 | 0 | 0.10 | 3.39 | 1.14 | 4.45 |
| 4.15 | 0.30 | 0.74 | 2.29 | 0.15 | 0 | 0 | 5.86 | 0 | 0 | 0.02 | 0 | 0.34 | 3.64 | 0.85 | 4.33 |
| 4.25 | 0.24 | 1.15 | 2.90 | 0.16 | 0.02 | 0 | 2.73 | 0 | 0 | 0 | 0 | 0.57 | 2.64 | 0.35 | 2.54 |
| 4.35 | 0.49 | 2.34 | 4.19 | 0.36 | 0.11 | 0 | 0.50 | 0 | 0.01 | 0 | 0 | 0.52 | 1.14 | 0.13 | 0.81 |
| 4.45 | 0.81 | 4.07 | 3.38 | 0.68 | 0.38 | 0 | 0.03 | 0 | 0.03 | 0 | 0 | 0.19 | 0.38 | 0.02 | 0.12 |
| 4.55 | 0.93 | 4.60 | 1.30 | 1.00 | 0.86 | 0 | 0 | 0 | 0.13 | 0 | 0 | 0.04 | 0.10 | 0.08 | 0.04 |
| 4.65 | 0.72 | 3.57 | 0.71 | 1.12 | 1.35 | 0 | 0 | 0 | 0.27 | 0 | 0.03 | 0 | 0.02 | 0.55 | 0.18 |
| 4.75 | 0.42 | 2.12 | 1.22 | 1.07 | 1.47 | 0.07 | 0.03 | 0.01 | 0.41 | 0 | 0.15 | 0.01 | 0 | 2.57 | 1.21 |
| 4.85 | 0.30 | 1.12 | 2.50 | 0.84 | 1.04 | 0.23 | 0.13 | 0.05 | 0.34 | 0 | 0.66 | 0.07 | 0 | 5.79 | 3.35 |
| 4.95 | 0.32 | 0.67 | 3.60 | 0.48 | 0.45 | 0.68 | 0.50 | 0.19 | 0.17 | 0 | 1.50 | 0.31 | 0 | 8.01 | 5.07 |
| 5.05 | 0.59 | 0.61 | 2.96 | 0.22 | 0.15 | 1.62 | 1.18 | 0.59 | 0.06 | 0.05 | 2.42 | 1.01 | 0 | 7.00 | 4.80 |
| 5.15 | 1.03 | 0.77 | 1.50 | 0.13 | 0.04 | 2.74 | 1.72 | 1.25 | 0.03 | 0.36 | 2.54 | 1.45 | 0 | 4.36 | 3.33 |
| 5.25 | 1.71 | 0.95 | 0.55 | 0.23 | 0.01 | 3.28 | 1.75 | 1.83 | 0.08 | 1.60 | 1.95 | 1.28 | 0 | 2.09 | 1.84 |
| 5.35 | 2.34 | 1.05 | 0.15 | 0.46 | 0 | 2.91 | 1.86 | 2.01 | 0.35 | 3.44 | 1.15 | 0.59 | 0.05 | 0.74 | 0.77 |
| 5.45 | 2.62 | 0.92 | 0.03 | 0.62 | 0 | 2.17 | 2.35 | 1.79 | 0.79 | 4.19 | 0.51 | 0.13 | 0.41 | 0.31 | 0.47 |
| 5.55 | 2.41 | 0.65 | 0.01 | 0.53 | 0 | 1.81 | 2.13 | 1.38 | 1.13 | 3.82 | 0.19 | 0.03 | 1.14 | 0.70 | 1.19 |
| 5.65 | 1.71 | 0.50 | 0.04 | 0.36 | 0.01 | 1.90 | 1.65 | 0.85 | 1.05 | 3.13 | 0.05 | 0.08 | 1.47 | 1.76 | 1.67 |
| 5.75 | 0.90 | 0.63 | 0.11 | 0.36 | 0.02 | 1.40 | 1.10 | 0.43 | 0.53 | 0.85 | 0.09 | 0.36 | 1.23 | 2.33 | 1.17 |
| 5.85 | 0.66 | 1.24 | 0.23 | 0.55 | 0.14 | 1.38 | 0.83 | 0.33 | 0.21 | 0.64 | 0.38 | 0.97 | 0.99 | 1.88 | 0.93 |
| 5.95 | 0.92 | 1.90 | 0.31 | 0.85 | 0.49 | 1.72 | 0.72 | 0.42 | 0.09 | 1.55 | 0.78 | 1.21 | 1.00 | 0.82 | 0.95 |

At 550 K:

| r (Å) | O–O | O–Na | O–Cu | O–Ag | O–Au | Na–Na | Na–Cu | Na–Ag | Na–Au | Cu–Cu | Cu–Ag | Cu–Au | Ag–Ag | Ag–Au | Au–Au |
| --- | --- | --- | --- | --- | --- | --- | --- | --- | --- | --- | --- | --- | --- | --- | --- |
| 1.65 | 0 | 0 | 0.03 | 0 | 0 | 0 | 0 | 0 | 0 | 0 | 0 | 0 | 0 | 0 | 0 |
| 1.75 | 0 | 0 | 4.75 | 0 | 0 | 0 | 0 | 0 | 0 | 0 | 0 | 0 | 0 | 0 | 0 |
| 1.85 | 0 | 0 | 18.63 | 0 | 0 | 0 | 0 | 0 | 0 | 0 | 0 | 0 | 0 | 0 | 0 |
| 1.95 | 0 | 0.03 | 11.29 | 0.03 | 0 | 0 | 0 | 0 | 0 | 0 | 0 | 0 | 0 | 0 | 0 |
| 2.05 | 0 | 0.95 | 2.61 | 0.35 | 0 | 0 | 0 | 0 | 0 | 0 | 0 | 0 | 0 | 0 | 0 |
| 2.15 | 0 | 4.83 | 0.34 | 1.70 | 0 | 0 | 0 | 0 | 0 | 0 | 0 | 0 | 0 | 0 | 0 |
| 2.25 | 0.14 | 8.71 | 0.04 | 2.27 | 0 | 0 | 0 | 0 | 0 | 0 | 0 | 0 | 0 | 0 | 0 |
| 2.35 | 0.85 | 8.32 | 0 | 1.32 | 0 | 0.03 | 0 | 0 | 0 | 0 | 0 | 0 | 0 | 0 | 0 |
| 2.45 | 2.03 | 4.76 | 0 | 0.55 | 0 | 0.07 | 0 | 0 | 0 | 0 | 0 | 0 | 0.01 | 0.01 | 0.01 |
| 2.55 | 1.91 | 2.07 | 0 | 0.17 | 0 | 0.80 | 0.01 | 0 | 0 | 0.01 | 0 | 0 | 0.56 | 0.35 | 0.33 |
| 2.65 | 1.86 | 0.75 | 0.02 | 0.08 | 0 | 2.03 | 0.07 | 0 | 0 | 0.82 | 0.07 | 0 | 3.17 | 2.46 | 3.63 |
| 2.75 | 2.52 | 0.31 | 0.06 | 0.03 | 0 | 4.05 | 0.55 | 0 | 0 | 5.66 | 0.36 | 0 | 6.77 | 6.86 | 12.11 |
| 2.85 | 2.29 | 0.20 | 0.11 | 0.01 | 0 | 4.59 | 2.34 | 0.01 | 0 | 7.81 | 1.18 | 0 | 7.90 | 9.07 | 17.09 |
| 2.95 | 1.40 | 0.16 | 0.25 | 0.01 | 0 | 3.55 | 4.51 | 0.05 | 0 | 2.31 | 2.49 | 0 | 5.88 | 7.12 | 15.01 |
| 3.05 | 0.68 | 0.17 | 0.37 | 0.04 | 0 | 2.39 | 5.55 | 0.20 | 0 | 0.20 | 3.60 | 0 | 3.77 | 3.84 | 9.01 |
| 3.15 | 0.38 | 0.21 | 0.61 | 0.11 | 0 | 1.78 | 4.70 | 0.54 | 0 | 0.04 | 3.32 | 0 | 2.02 | 1.60 | 4.25 |
| 3.25 | 0.62 | 0.30 | 0.73 | 0.38 | 0 | 2.03 | 3.60 | 1.14 | 0 | 0.14 | 1.87 | 0 | 1.00 | 0.61 | 1.36 |
| 3.35 | 1.25 | 0.45 | 0.71 | 0.67 | 0 | 2.27 | 2.56 | 1.79 | 0 | 0.41 | 0.88 | 0 | 0.50 | 0.19 | 0.48 |
| 3.45 | 1.88 | 0.70 | 0.65 | 1.22 | 0 | 2.38 | 1.79 | 2.07 | 0 | 0.81 | 0.23 | 0 | 0.25 | 0.06 | 0.13 |
| 3.55 | 2.63 | 1.00 | 0.50 | 1.71 | 0 | 2.28 | 1.10 | 2.03 | 0 | 1.62 | 0.04 | 0 | 0.33 | 0.02 | 0.06 |
| 3.65 | 3.78 | 1.28 | 0.48 | 1.84 | 0 | 1.94 | 0.93 | 1.57 | 0 | 2.13 | 0.01 | 0 | 0.45 | 0.06 | 0.17 |
| 3.75 | 3.84 | 1.34 | 0.45 | 1.49 | 0 | 1.43 | 0.79 | 0.93 | 0 | 2.80 | 0 | 0 | 0.83 | 0.18 | 0.52 |
| 3.85 | 2.76 | 1.21 | 0.56 | 1.06 | 0 | 0.92 | 1.25 | 0.40 | 0 | 2.49 | 0 | 0.01 | 1.48 | 0.32 | 1.34 |
| 3.95 | 1.85 | 0.98 | 0.77 | 0.70 | 0 | 0.38 | 2.70 | 0.20 | 0 | 1.85 | 0 | 0.04 | 2.35 | 0.62 | 2.51 |
| 4.05 | 1.13 | 0.79 | 1.16 | 0.43 | 0 | 0.21 | 4.62 | 0.05 | 0 | 1.07 | 0 | 0.13 | 2.87 | 0.79 | 3.50 |
| 4.15 | 0.81 | 0.88 | 1.64 | 0.28 | 0.01 | 0.10 | 4.99 | 0.01 | 0 | 0.54 | 0 | 0.26 | 2.77 | 0.85 | 3.45 |
| 4.25 | 0.66 | 1.37 | 2.73 | 0.29 | 0.05 | 0.04 | 3.19 | 0 | 0 | 0.16 | 0 | 0.42 | 2.19 | 0.59 | 2.48 |
| 4.35 | 0.76 | 2.45 | 3.84 | 0.48 | 0.17 | 0.03 | 1.38 | 0 | 0.01 | 0.04 | 0 | 0.44 | 1.44 | 0.38 | 1.31 |
| 4.45 | 0.85 | 3.55 | 3.77 | 0.75 | 0.39 | 0.02 | 0.38 | 0 | 0.03 | 0 | 0.01 | 0.29 | 0.79 | 0.20 | 0.47 |
| 4.55 | 0.88 | 4.00 | 2.14 | 0.97 | 0.81 | 0.05 | 0.11 | 0 | 0.08 | 0.01 | 0.03 | 0.15 | 0.34 | 0.39 | 0.27 |
| 4.65 | 0.71 | 3.48 | 1.33 | 1.02 | 1.13 | 0.12 | 0.05 | 0.01 | 0.14 | 0 | 0.13 | 0.05 | 0.13 | 1.16 | 0.58 |
| 4.75 | 0.44 | 2.39 | 1.54 | 0.92 | 1.17 | 0.26 | 0.12 | 0.04 | 0.22 | 0 | 0.42 | 0.06 | 0.04 | 2.79 | 1.56 |
| 4.85 | 0.35 | 1.49 | 2.29 | 0.72 | 0.99 | 0.59 | 0.25 | 0.13 | 0.27 | 0.01 | 0.88 | 0.15 | 0.02 | 4.83 | 3.17 |
| 4.95 | 0.34 | 0.99 | 2.90 | 0.54 | 0.66 | 0.86 | 0.54 | 0.26 | 0.27 | 0.02 | 1.57 | 0.40 | 0.01 | 6.45 | 4.36 |
| 5.05 | 0.51 | 0.74 | 2.62 | 0.31 | 0.33 | 1.52 | 0.95 | 0.51 | 0.20 | 0.08 | 2.07 | 0.81 | 0 | 6.24 | 4.28 |
| 5.15 | 0.85 | 0.69 | 1.78 | 0.21 | 0.15 | 1.79 | 1.21 | 0.96 | 0.15 | 0.33 | 2.03 | 1.11 | 0.01 | 4.78 | 3.37 |
| 5.25 | 1.30 | 0.76 | 1.02 | 0.21 | 0.06 | 2.29 | 1.43 | 1.36 | 0.13 | 1.08 | 1.64 | 1.15 | 0.05 | 2.92 | 2.10 |
| 5.35 | 1.73 | 0.83 | 0.50 | 0.28 | 0.02 | 2.46 | 1.62 | 1.65 | 0.26 | 2.13 | 1.13 | 0.76 | 0.19 | 1.48 | 1.18 |
| 5.45 | 2.14 | 0.83 | 0.26 | 0.41 | 0.01 | 2.38 | 1.72 | 1.68 | 0.45 | 3.24 | 0.69 | 0.37 | 0.66 | 0.88 | 0.98 |
| 5.55 | 2.31 | 0.75 | 0.08 | 0.44 | 0.01 | 2.28 | 1.78 | 1.44 | 0.70 | 4.09 | 0.43 | 0.17 | 0.98 | 0.95 | 1.16 |
| 5.65 | 2.07 | 0.73 | 0.03 | 0.49 | 0.02 | 2.16 | 1.65 | 1.07 | 0.82 | 3.92 | 0.23 | 0.20 | 1.29 | 1.39 | 1.48 |
| 5.75 | 1.53 | 0.86 | 0.03 | 0.47 | 0.08 | 1.80 | 1.42 | 0.70 | 0.77 | 2.33 | 0.19 | 0.44 | 1.29 | 1.76 | 1.30 |
| 5.85 | 1.19 | 1.23 | 0.06 | 0.57 | 0.24 | 1.72 | 1.11 | 0.48 | 0.58 | 1.25 | 0.24 | 0.79 | 1.23 | 1.65 | 1.10 |
| 5.95 | 1.09 | 1.56 | 0.13 | 0.75 | 0.53 | 1.54 | 0.86 | 0.38 | 0.37 | 1.30 | 0.40 | 0.88 | 1.13 | 1.23 | 1.02 |
